# The orderings of TaBi6SbF40 on framework F1

The nominal charges in TaBi6SbF40 are Ta +5, Bi +5, Sb +5 and F -1. This lists ways in which its elements can be arranged on one framework, each relaxed, atoms and cell together. These energies come from a learned interatomic potential, not from DFT, and are for static structures at zero pressure.

Framework F1 was taken from state S1. In its cell of 48 atoms, Sb, Ta and Bi share sites, which gives 56 arrangements. With the shared sites taken as alike it has space group C2/m, and 8 symmetry operations map the cell on itself. Symmetry leaves 10 distinct ones, and all were relaxed.

The mean cell, in Å and degrees: a 8.611, b 8.611, c 10.001, α 95.0, β 95.0, γ 112.5
Its other atoms, in fractional coordinates:
F 0.966 0.275 0.942
F 0.777 0.467 0.443
F 0.335 0.419 0.567
F 0.918 0.831 0.069
F 0.055 0.176 0.173
F 0.676 0.552 0.673
F 0.224 0.521 0.325
F 0.020 0.724 0.826
F 0.676 0.553 0.173
F 0.448 0.326 0.829
F 0.586 0.670 0.934
F 0.332 0.416 0.068
F 0.484 0.779 0.177
F 0.880 0.380 0.212
F 0.105 0.602 0.060
F 0.624 0.124 0.791
F 0.484 0.779 0.677
F 0.776 0.465 0.943
F 0.019 0.725 0.324
F 0.537 0.225 0.059
F 0.586 0.669 0.435
F 0.171 0.084 0.934
F 0.727 0.036 0.060
F 0.537 0.227 0.559
F 0.399 0.899 0.442
F 0.401 0.899 0.942
F 0.826 0.947 0.829
F 0.451 0.327 0.330
F 0.057 0.176 0.675
F 0.828 0.947 0.327
F 0.175 0.087 0.433
F 0.917 0.829 0.569
F 0.881 0.379 0.711
F 0.279 0.985 0.677
F 0.624 0.122 0.290
F 0.104 0.605 0.560
F 0.968 0.278 0.443
F 0.280 0.982 0.176
F 0.726 0.037 0.559
F 0.226 0.519 0.825
The shared sites:
1 0.013 0.512 0.875
2 0.013 0.514 0.375
3 0.544 0.458 0.001
4 0.960 0.042 0.001
5 0.491 0.990 0.126
6 0.491 0.991 0.627
7 0.961 0.044 0.501
8 0.545 0.459 0.501

Each line gives the elements on the shared sites in that order, the space group before relaxing if it isn't P1, the number of arrangements that symmetry makes the same as this one, the relaxed volume in Å³/atom, and the energy in meV per atom above the lowest state of TaBi6SbF40 that the search found. 

Bi Sb Ta Bi Bi Bi Bi Bi, ×8, 14.09, +0.5
Bi Ta Bi Bi Bi Sb Bi Bi, Cm, ×4, 14.08, +0.5
Bi Bi Bi Bi Ta Bi Sb Bi, ×8, 14.10, +1.0
Bi Bi Sb Bi Bi Bi Bi Ta, C2, ×4, 14.11, +1.1
Sb Bi Ta Bi Bi Bi Bi Bi, ×8, 14.10, 0.0
Ta Bi Sb Bi Bi Bi Bi Bi, ×8, 14.10, +0.4
Bi Ta Bi Bi Sb Bi Bi Bi, Cm, ×4, 14.09, +0.4
Bi Bi Ta Bi Bi Bi Sb Bi, C2, ×4, 14.11, +1.0
Bi Bi Bi Bi Bi Bi Sb Ta, C2, ×4, 14.11, +1.0
Bi Bi Bi Bi Sb Ta Bi Bi, Cm, ×4, 14.09, +0.4

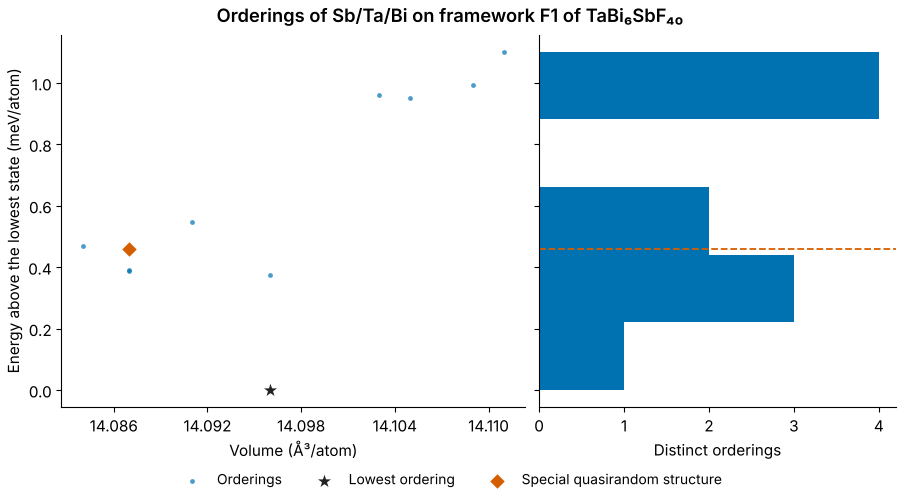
The 10 distinct orderings of Sb/Ta/Bi in the 48-atom cell of framework F1 lie from 0.0 to +1.1 meV/atom once relaxed. The special quasirandom structure lies at +0.5. The mean over all arrangements is +0.6.
